# Photoelasticity: LiCrGaCuCl6, polymorph F1

The nominal charges in LiCrGaCuCl6 are Li +1, Cr +3, Ga +1, Cu +1 and Cl -1.

The state of this polymorph that was run is F1-1.

The modes are from r²SCAN+rVV10 with a Hubbard U of 2.81 eV on Cr, and the response to a field from HSE06, in our DFT code. The log of the vibrations tells of the spins and the U.

A strain changes the refractive indices. The photoelastic tensor p is the slope of the inverse of ε∞ against the strain.

The relaxed cell was strained in each of the six ways, in both senses, with the atoms held at their fractional places. The stress in GPa, positive in tension, and the forces in eV/Å are from r²SCAN+rVV10 with a Hubbard U of 2.81 eV on Cr on a mesh of 6×6×3 k-points. ε∞ is from HSE06 on a mesh of 3×3×1. Shears are engineering strains, and tensors are listed as xx, yy, zz, yz, xz and xy. Our DFT code returned:

```
strain xx +1%
stress 0.9126 0.3493 0.2689 -0.0151 0.0134 -0.0316
ε∞ 3.236886 3.208717 3.177046 -0.025169 0.003082 -0.035168
Li1 -0.00258 0.00063 0.00713
Li2 0.00089 -0.00035 0.00580
Cl1 -0.02018 -0.01131 0.01372
Cl2 -0.02493 0.03452 0.00406
Cl3 0.01878 0.01180 -0.03321
Cl4 -0.00555 0.01390 0.04960
Cl5 -0.08288 -0.00268 0.01433
Cl6 -0.04995 0.01501 -0.02044
Cl7 0.14617 0.00341 0.04161
Cl8 0.11118 0.02272 -0.03303
Cl9 0.06238 -0.03766 0.00770
Cl10 0.07358 -0.02117 -0.04235
Cl11 -0.03063 -0.03591 0.00961
Cl12 -0.07249 0.01530 -0.01727
Cr1 -0.00361 -0.01195 0.00039
Cr2 -0.00888 0.00814 0.00029
Cu1 0.06660 -0.00382 0.00499
Cu2 -0.04625 -0.00110 -0.01765
Ga1 -0.04317 0.00246 0.10095
Ga2 -0.08848 -0.00196 -0.09622

strain xx -1%
stress -0.9793 -0.3630 -0.2883 0.0188 -0.0073 0.0345
ε∞ 3.253521 3.243422 3.198914 -0.024615 0.001804 -0.033628
Li1 0.00344 -0.00018 -0.00666
Li2 -0.00062 0.00041 -0.00477
Cl1 0.02447 0.00991 -0.01731
Cl2 0.02482 -0.03715 -0.00452
Cl3 -0.02187 -0.01316 0.03673
Cl4 0.00932 -0.01254 -0.05451
Cl5 0.09737 0.00577 -0.01012
Cl6 0.05127 -0.01765 0.01946
Cl7 -0.16218 -0.00366 -0.04967
Cl8 -0.12170 -0.02110 0.03954
Cl9 -0.07140 0.03852 -0.01080
Cl10 -0.07914 0.02041 0.04570
Cl11 0.02988 0.03726 -0.00988
Cl12 0.07169 -0.01710 0.01728
Cr1 0.00299 0.01356 -0.00058
Cr2 0.00991 -0.00885 -0.00223
Cu1 -0.08121 0.00394 -0.00819
Cu2 0.05822 0.00000 0.02130
Ga1 0.05180 -0.00162 -0.10549
Ga2 0.10295 0.00324 0.10472

strain yy +1%
stress 0.3478 0.8390 0.2575 -0.0501 -0.0118 -0.0279
ε∞ 3.227520 3.216285 3.177323 -0.025095 0.001671 -0.034182
Li1 -0.00614 -0.00317 0.00050
Li2 0.00104 -0.00601 0.00337
Cl1 0.02422 -0.04764 0.00347
Cl2 -0.04431 0.10765 0.03664
Cl3 -0.00466 0.02827 -0.03729
Cl4 0.04133 0.03530 0.02640
Cl5 0.02054 -0.02299 0.04757
Cl6 -0.03408 0.04421 -0.03306
Cl7 0.02116 0.00435 -0.00375
Cl8 -0.01118 0.05943 0.00962
Cl9 -0.04066 -0.12622 -0.04158
Cl10 0.01901 -0.02843 -0.00856
Cl11 -0.04149 -0.08753 0.03493
Cl12 -0.09246 0.04420 -0.02747
Cr1 -0.00420 0.01739 -0.00718
Cr2 -0.00247 -0.02020 -0.00812
Cu1 -0.05083 -0.00286 0.00758
Cu2 0.03920 0.01771 -0.01037
Ga1 0.09462 0.00167 0.11059
Ga2 0.07137 -0.01514 -0.10328

strain yy -1%
stress -0.3645 -0.8985 -0.2745 0.0560 0.0099 0.0310
ε∞ 3.262798 3.235889 3.198613 -0.024740 0.003249 -0.034588
Li1 0.00630 0.00334 0.00078
Li2 -0.00128 0.00684 -0.00258
Cl1 -0.02734 0.05098 -0.00389
Cl2 0.04963 -0.11676 -0.04148
Cl3 0.00601 -0.03131 0.04003
Cl4 -0.04622 -0.03678 -0.02800
Cl5 -0.02330 0.02683 -0.04951
Cl6 0.03537 -0.04808 0.03488
Cl7 -0.02185 -0.00462 0.00265
Cl8 0.01362 -0.06256 -0.01001
Cl9 0.04807 0.13620 0.04619
Cl10 -0.01965 0.02828 0.00727
Cl11 0.04573 0.09309 -0.03873
Cl12 0.09817 -0.04735 0.02902
Cr1 0.00346 -0.01713 0.00721
Cr2 0.00306 0.02105 0.00739
Cu1 0.05826 0.00241 -0.00988
Cu2 -0.04475 -0.01864 0.01233
Ga1 -0.10437 -0.00397 -0.11590
Ga2 -0.07891 0.01819 0.11221

strain zz +1%
stress 0.2732 0.2600 0.6940 -0.0503 -0.0183 -0.0212
ε∞ 3.228564 3.209138 3.186524 -0.025412 0.002354 -0.034015
Li1 -0.00648 0.00207 -0.00823
Li2 0.00467 -0.00380 -0.00716
Cl1 -0.01548 -0.00212 -0.00545
Cl2 -0.00480 0.01938 -0.00354
Cl3 0.01911 0.03278 -0.06264
Cl4 -0.01205 -0.02587 0.06483
Cl5 0.01256 -0.02077 0.04595
Cl6 -0.02919 0.02847 -0.03774
Cl7 0.01744 0.00339 -0.00672
Cl8 0.02964 0.01477 0.01896
Cl9 0.00426 -0.01804 0.00077
Cl10 0.03681 -0.00763 -0.03509
Cl11 -0.01306 -0.02280 0.00241
Cl12 -0.02799 0.01169 -0.00035
Cr1 -0.01482 0.00348 0.00877
Cr2 0.00681 -0.01277 0.01061
Cu1 -0.00472 0.00737 -0.00640
Cu2 0.00777 -0.00876 0.01491
Ga1 -0.02675 -0.00667 -0.10989
Ga2 0.01628 0.00583 0.11600

strain zz -1%
stress -0.2838 -0.2720 -0.7392 0.0563 0.0170 0.0237
ε∞ 3.261844 3.242983 3.189695 -0.024411 0.002458 -0.034806
Li1 0.00687 -0.00196 0.00969
Li2 -0.00505 0.00433 0.00856
Cl1 0.01721 0.00013 0.01088
Cl2 0.00547 -0.02164 0.00319
Cl3 -0.01901 -0.03625 0.06438
Cl4 0.01254 0.02994 -0.06701
Cl5 -0.01430 0.02476 -0.04584
Cl6 0.03053 -0.03209 0.03814
Cl7 -0.01862 -0.00352 0.00607
Cl8 -0.03180 -0.01270 -0.02383
Cl9 -0.00205 0.01987 -0.00083
Cl10 -0.03851 0.00646 0.03462
Cl11 0.01375 0.02405 -0.00292
Cl12 0.02688 -0.01382 -0.00058
Cr1 0.01461 -0.00269 -0.00860
Cr2 -0.00670 0.01321 -0.01190
Cu1 0.00436 -0.00753 0.01093
Cu2 -0.00662 0.00768 -0.02212
Ga1 0.02833 0.00721 0.12760
Ga2 -0.01789 -0.00546 -0.13043

strain yz +2%
stress -0.0364 -0.1250 -0.1239 0.5115 -0.0443 0.0187
ε∞ 3.243777 3.224453 3.186775 -0.013077 0.003835 -0.035437
Li1 -0.01849 0.00412 0.00495
Li2 0.00176 0.00247 -0.00809
Cl1 0.01310 0.00070 0.00764
Cl2 -0.05132 0.07541 0.05802
Cl3 0.02783 -0.06288 0.06199
Cl4 -0.05589 0.05032 -0.06897
Cl5 -0.00998 0.09072 -0.04691
Cl6 0.02872 -0.06269 0.07176
Cl7 0.00575 -0.03053 0.00636
Cl8 -0.00771 0.01835 0.00213
Cl9 -0.04138 -0.08318 -0.05948
Cl10 -0.00028 -0.00397 -0.00726
Cl11 0.06897 0.08273 -0.06954
Cl12 0.09333 -0.05039 0.06017
Cr1 -0.01572 -0.00304 0.00371
Cr2 0.01526 -0.00841 -0.02119
Cu1 -0.00042 0.03994 -0.00526
Cu2 -0.02633 -0.04792 0.00924
Ga1 -0.01691 0.13664 -0.01995
Ga2 -0.01026 -0.14839 0.02066

strain yz -2%
stress 0.0323 0.0868 0.0891 -0.4933 0.0271 -0.0070
ε∞ 3.246345 3.226383 3.188069 -0.036640 0.001177 -0.032381
Li1 0.01880 -0.00381 -0.00222
Li2 -0.00229 -0.00079 0.00922
Cl1 -0.01614 -0.00280 -0.00687
Cl2 0.05621 -0.08309 -0.05957
Cl3 -0.01718 0.05147 -0.05451
Cl4 0.04637 -0.03957 0.06161
Cl5 0.00070 -0.08047 0.03496
Cl6 -0.02272 0.05112 -0.06392
Cl7 -0.00640 0.02967 -0.00507
Cl8 0.00783 -0.01581 -0.00329
Cl9 0.04904 0.09122 0.06132
Cl10 0.00417 0.00477 0.00302
Cl11 -0.06350 -0.07659 0.06749
Cl12 -0.08829 0.04345 -0.05884
Cr1 0.01498 0.00357 -0.00224
Cr2 -0.01553 0.00999 0.01871
Cu1 0.00003 -0.03917 0.00540
Cu2 0.02674 0.04469 -0.01085
Ga1 0.00644 -0.13717 0.01773
Ga2 0.00074 0.14933 -0.01211

strain xz +2%
stress -0.0057 -0.0207 -0.0560 -0.0279 0.4983 -0.0419
ε∞ 3.246876 3.222896 3.186441 -0.023966 0.013367 -0.035268
Li1 0.00868 -0.00239 -0.01242
Li2 0.01505 -0.01530 0.00867
Cl1 0.02820 0.02067 -0.02393
Cl2 -0.00695 -0.05494 -0.02142
Cl3 -0.04483 0.01227 0.02455
Cl4 0.08795 -0.03912 -0.03945
Cl5 -0.01749 -0.01949 0.01596
Cl6 -0.01390 0.01866 -0.04009
Cl7 0.09528 0.00415 0.05550
Cl8 -0.11537 -0.01723 0.09319
Cl9 0.03875 -0.04792 -0.01498
Cl10 -0.05921 0.00409 0.08381
Cl11 0.00459 0.06905 -0.03987
Cl12 -0.02448 0.07054 -0.05441
Cr1 -0.00226 0.02909 -0.01907
Cr2 0.00496 -0.02225 -0.00646
Cu1 0.05588 -0.00044 0.01005
Cu2 -0.06435 -0.00306 -0.01457
Ga1 0.13495 -0.00169 -0.04883
Ga2 -0.12545 -0.00471 0.04377

strain xz -2%
stress -0.0458 0.0226 0.0146 0.0452 -0.4694 0.0565
ε∞ 3.243259 3.228992 3.189031 -0.025806 -0.007825 -0.032856
Li1 -0.00651 0.00275 0.01341
Li2 -0.01532 0.01642 -0.00647
Cl1 -0.01403 -0.02042 0.01556
Cl2 0.00642 0.05073 0.02292
Cl3 0.03358 -0.01396 -0.01489
Cl4 -0.07557 0.04482 0.02214
Cl5 0.01944 0.03021 -0.01359
Cl6 0.01684 -0.02889 0.04056
Cl7 -0.10474 -0.00454 -0.05793
Cl8 0.10117 0.01937 -0.08782
Cl9 -0.03979 0.05123 0.01621
Cl10 0.03736 -0.01047 -0.07635
Cl11 -0.00465 -0.06575 0.04102
Cl12 0.02309 -0.07484 0.05509
Cr1 0.00415 -0.02802 0.01658
Cr2 -0.00266 0.02153 0.00416
Cu1 -0.05775 0.00062 -0.00868
Cu2 0.06920 0.00095 0.01286
Ga1 -0.12495 0.00305 0.04278
Ga2 0.13474 0.00521 -0.03758

strain xy +2%
stress -0.0831 -0.0821 -0.0524 0.0191 -0.0534 0.6112
ε∞ 3.244109 3.223116 3.187569 -0.024925 0.002326 -0.026536
Li1 -0.00775 -0.00643 -0.00584
Li2 -0.00262 -0.00685 -0.00820
Cl1 -0.04194 0.06707 0.02741
Cl2 0.05825 -0.08382 -0.04013
Cl3 0.02739 -0.03373 0.02018
Cl4 0.02788 0.09574 -0.05077
Cl5 -0.02407 0.03746 -0.01228
Cl6 0.03806 -0.06401 0.03151
Cl7 0.00777 0.02254 0.00455
Cl8 0.03501 -0.03054 -0.01870
Cl9 -0.05961 -0.09089 -0.04192
Cl10 -0.01926 0.02392 -0.00539
Cl11 -0.05116 -0.07252 0.04455
Cl12 0.02644 -0.17536 0.07180
Cr1 -0.02968 0.00896 0.00282
Cr2 0.02695 -0.00982 -0.00825
Cu1 -0.00047 -0.10504 0.01020
Cu2 -0.00043 0.08094 -0.01451
Ga1 -0.00144 0.18972 -0.00961
Ga2 -0.00931 0.15267 0.00258

strain xy -2%
stress 0.0490 0.0355 0.0375 -0.0067 0.0445 -0.6072
ε∞ 3.246721 3.229271 3.188661 -0.024941 0.002355 -0.042328
Li1 0.00766 0.00723 0.00718
Li2 0.00209 0.00762 0.00934
Cl1 0.03841 -0.06127 -0.02579
Cl2 -0.05347 0.07493 0.03529
Cl3 -0.02264 0.02753 -0.01652
Cl4 -0.03642 -0.09767 0.04943
Cl5 0.01888 -0.03156 0.00787
Cl6 -0.03408 0.05872 -0.02784
Cl7 -0.00805 -0.02249 -0.00444
Cl8 -0.03368 0.02694 0.01709
Cl9 0.06627 0.10044 0.04644
Cl10 0.01903 -0.02466 0.00230
Cl11 0.05605 0.07938 -0.04955
Cl12 -0.01790 0.17335 -0.06990
Cr1 0.02916 -0.00793 -0.00235
Cr2 -0.02706 0.00934 0.00752
Cu1 0.00804 0.10563 -0.01410
Cu2 -0.00519 -0.08469 0.01869
Ga1 -0.00890 -0.18950 0.00225
Ga2 0.00178 -0.15133 0.00709
```

For the strain xx, ε∞ xx has the slope (3.236886 − 3.253521)/0.02 = -0.8317. The slope of the inverse is −ε∞⁻¹ (slope) ε∞⁻¹. Here and for the indices, ε∞ is the unstrained one of the permittivity's run, from a mesh of 4×4×2, whose xx, yy, zz, yz, xz and xy are 3.2630, 3.2371, 3.2255, -0.0286, -0.0069, -0.0311. With the light's pairs xx, yy, zz, yz, xz and xy as rows and the strains as columns, and averaged over the symmetry, p with the atoms held is:

```
 0.078   0.166   0.156   0.006  -0.009   0.005
 0.166   0.094   0.162   0.004   0.015   0.014
 0.105   0.102   0.015   0.002   0.006   0.003
 0.005   0.004   0.006  -0.056  -0.005   0.000
-0.006   0.008   0.001  -0.007  -0.050   0.000
 0.010   0.001  -0.001   0.007   0.005  -0.037
```

The strain's forces shift the atoms by the inverse of the force constants times those forces, and the Raman tensors turn the shifts into a further change of ε∞, 4π/V times their product. That adds:

```
 0.071   0.072   0.071  -0.013   0.006  -0.004
 0.081   0.070   0.068   0.003  -0.008  -0.013
 0.084   0.091   0.032  -0.008   0.007  -0.006
 0.000   0.010   0.002  -0.006   0.004   0.011
 0.003   0.011   0.008  -0.001  -0.010   0.006
-0.001   0.010   0.006  -0.011  -0.009  -0.004
```

So the whole tensor is:

```
 0.149   0.238   0.228  -0.007  -0.003   0.002
 0.247   0.164   0.229   0.007   0.006   0.001
 0.189   0.193   0.047  -0.006   0.013  -0.003
 0.005   0.013   0.009  -0.063  -0.001   0.011
-0.003   0.019   0.008  -0.007  -0.060   0.006
 0.009   0.011   0.005  -0.004  -0.004  -0.041
```

The strain yy was repeated from a mesh of 4×4×2, which returned these values of ε∞ for its two senses:

```
3.245435 3.227293 3.215242 -0.028935 -0.007593 -0.030927
3.281201 3.247636 3.236402 -0.028223 -0.006076 -0.031243
```

Its largest entry is p₂₁ = 0.247. The tests of the frequencies move the ions' part by up to 0.0003, and an error of 9% in every Raman tensor, half of the largest change that the finer mesh made in a tensor's square, by up to 0.0086. That repeat moves its column by up to 0.0036. In quadrature, and rounded up, that is ±0.010. The cutoff and the size of the strains weren't tested.

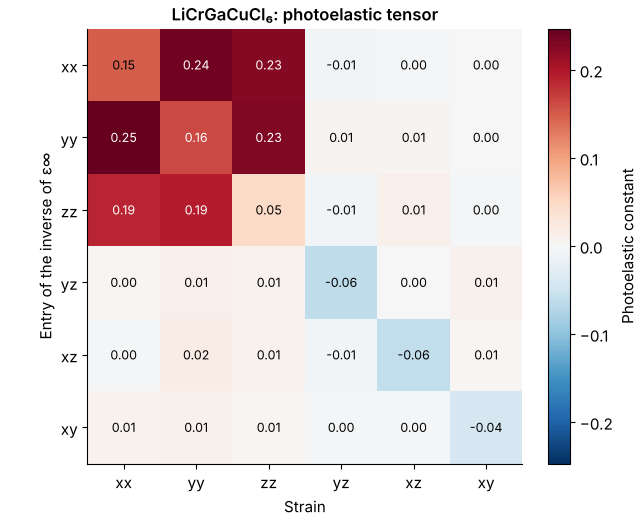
The photoelastic constants of polymorph F1 of LiCrGaCuCl6, with the atoms free: the change of each entry of the inverse of ε∞ for each strain.

The same stresses and forces give the elastic constants in GPa, with the atoms free:

```
45.7  19.1  15.2   0.7   1.3  -2.2
19.1  42.9  15.6  -0.5  -1.2  -0.4
15.2  15.6  47.0  -0.1  -1.4   0.6
 0.7  -0.5  -0.1   7.4   0.9  -0.4
 1.3  -1.2  -1.4   0.9   7.6   0.2
-2.2  -0.4   0.6  -0.4   0.2  15.1
```

Their inverse gives the strains for a pressure of 1 GPa as -1.1984, -1.3343, -1.3027, 0.0282, -0.2498, -0.1634%. Through p, ε∞ then changes by 0.08432, 0.08528 and 0.05705 along x, y and z, and over 2n that is 0.02334, 0.02370 and 0.01588 in the index for each GPa.

Sound bends light in proportion to n⁶p²/ρv³. The density ρ is 2980 kg/m³, and the speed v of a compression along each axis, taken as √(C/ρ) with that axis's own constant, is 3918, 3794 and 3972 m/s. With the light's polarisation as rows and the sound's direction as columns, the figures in 10⁻¹⁵ s³/kg are:

```
 4.32  12.08   9.63
11.55   5.59   9.56
 6.68   7.71   0.40
```

That leaves out the coupling to shear waves along an axis of low symmetry.

The error bars are numerical, and rounded up. They leave out the functional's own error, which is usually the larger, and all effects of temperature.

These are this log's own runs. The modes and the unstrained crystal's tensors are from those of the earlier logs, whose wall times name their builds.

```
Our DFT code, r²SCAN+rVV10+U with spin, the stress and forces of a strained cell: 20 atoms (P1 at rest), 6×6×3 k-points, 500 eV, 34 s (median of 12 runs) on one NVIDIA H100 GPU
Our DFT code, HSE06 with spin, ε∞ of a strained cell: 20 atoms (P1 at rest), 3×3×1 k-points, 500 eV, 65 s (median of 12 runs) on one NVIDIA H100 GPU
Our DFT code, HSE06 with spin, ε∞ of a strained cell, from a finer mesh: 20 atoms (P1 at rest), 4×4×2 k-points, 500 eV, 4.1 min (median of 2 runs) on one NVIDIA H100 GPU
```
